# The orderings of Fe5Ni4O2F14 on framework F3

The nominal charges in Fe5Ni4O2F14 are Fe +2, Ni +2, O -2 and F -1. This lists ways in which its elements can be arranged on one framework, each relaxed, atoms and cell together. These energies come from a learned interatomic potential, not from DFT, and are for static structures at zero pressure.

Framework F3 was taken from state S720. In its cell of 50 atoms, Fe and Ni share sites, which gives 43758 arrangements. With the shared sites taken as alike it has space group P-1, and 4 symmetry operations map the cell on itself. 1032 distinct ones were relaxed. A lattice cluster expansion proposed most of them, by importance sampling, but every energy is the potential's own.

The mean cell, in Å and degrees: a 7.542, b 7.524, c 10.897, α 105.1, β 76.1, γ 100.4
Its other atoms, in fractional coordinates:
O 0.811 0.874 0.097
O 0.689 0.625 0.903
O 0.311 0.374 0.098
O 0.190 0.125 0.902
F 0.974 0.744 0.580
F 0.826 0.963 0.844
F 0.757 0.027 0.582
F 0.415 0.860 0.912
F 0.085 0.641 0.088
F 0.743 0.473 0.418
F 0.526 0.756 0.420
F 0.674 0.537 0.155
F 0.893 0.822 0.333
F 0.565 0.202 0.837
F 0.331 0.888 0.663
F 0.934 0.294 0.162
F 0.606 0.679 0.667
F 0.168 0.612 0.336
F 0.473 0.244 0.580
F 0.326 0.464 0.844
F 0.257 0.527 0.582
F 0.915 0.359 0.912
F 0.585 0.140 0.088
F 0.242 0.973 0.417
F 0.027 0.256 0.420
F 0.174 0.036 0.155
F 0.394 0.321 0.334
F 0.064 0.704 0.838
F 0.831 0.389 0.664
F 0.435 0.796 0.163
F 0.105 0.178 0.667
F 0.668 0.110 0.337
The shared sites:
1 0.380 0.127 0.000
2 0.336 0.678 0.753
3 0.750 0.250 0.500
4 0.123 0.374 0.999
5 0.750 0.750 0.500
6 0.836 0.670 0.741
7 0.001 0.003 0.003
8 0.164 0.822 0.247
9 0.664 0.830 0.259
10 0.878 0.626 0.000
11 0.836 0.178 0.753
12 0.250 0.750 0.500
13 0.622 0.873 0.000
14 0.250 0.250 0.500
15 0.337 0.169 0.741
16 0.500 0.501 0.001
17 0.664 0.322 0.247
18 0.163 0.331 0.259

Each line gives the elements on the shared sites in that order, the space group before relaxing if it isn't P1, the number of arrangements that symmetry makes the same as this one, the relaxed volume in Å³/atom, and the energy in meV per atom above the lowest state of Fe5Ni4O2F14 that the search found. These are the 100 lowest of the 1032, in no order.

Ni Fe Ni Ni Fe Ni Fe Fe Ni Ni Fe Fe Ni Fe Fe Fe Fe Ni, ×4, 11.50, +18.0
Ni Fe Fe Ni Fe Fe Fe Fe Fe Ni Ni Ni Ni Ni Ni Fe Fe Fe, ×4, 11.52, +19.8
Ni Fe Fe Ni Fe Fe Fe Ni Ni Ni Fe Fe Ni Fe Ni Fe Fe Ni, ×4, 11.50, +18.6
Ni Fe Fe Ni Fe Ni Fe Fe Ni Ni Fe Ni Ni Fe Fe Fe Fe Ni, ×4, 11.51, +18.2
Ni Fe Fe Ni Fe Ni Fe Fe Ni Ni Ni Fe Ni Fe Fe Fe Ni Fe, P-1, ×2, 11.50, +20.6
Ni Ni Ni Ni Fe Fe Fe Fe Fe Ni Fe Fe Ni Fe Ni Fe Fe Ni, ×4, 11.51, +20.0
Ni Ni Ni Ni Fe Fe Fe Fe Fe Ni Fe Ni Ni Fe Fe Fe Fe Ni, ×4, 11.51, +20.1
Ni Fe Fe Ni Ni Ni Fe Fe Fe Ni Ni Fe Ni Fe Fe Fe Fe Ni, ×4, 11.52, +19.6
Ni Ni Fe Ni Fe Ni Fe Fe Fe Ni Fe Fe Ni Fe Ni Fe Ni Fe, ×4, 11.50, +20.0
Ni Fe Fe Ni Fe Ni Fe Fe Ni Ni Fe Fe Ni Fe Ni Fe Fe Ni, P-1, ×1, 11.50, +17.0
Ni Fe Ni Ni Ni Fe Fe Fe Fe Ni Fe Fe Ni Fe Ni Fe Fe Ni, P-1, ×2, 11.52, +18.9
Ni Fe Ni Ni Fe Fe Fe Fe Ni Ni Fe Ni Ni Fe Fe Fe Ni Fe, ×4, 11.51, +20.0
Ni Fe Ni Ni Fe Fe Fe Ni Fe Ni Fe Ni Ni Ni Fe Fe Fe Fe, ×4, 11.51, +20.3
Ni Fe Fe Ni Ni Fe Fe Fe Ni Ni Fe Fe Ni Ni Ni Fe Fe Fe, P-1, ×2, 11.53, +18.6
Ni Fe Ni Ni Ni Ni Fe Fe Fe Ni Fe Fe Ni Fe Fe Fe Ni Fe, ×4, 11.52, +20.2
Ni Ni Fe Ni Ni Fe Fe Fe Ni Ni Fe Fe Ni Ni Fe Fe Fe Fe, ×4, 11.53, +20.0
Ni Ni Fe Ni Ni Fe Fe Fe Fe Ni Fe Ni Ni Fe Fe Fe Fe Ni, ×4, 11.51, +20.5
Ni Fe Fe Ni Fe Ni Fe Ni Fe Ni Fe Ni Ni Fe Fe Fe Fe Ni, ×4, 11.51, +19.8
Ni Fe Fe Ni Ni Fe Fe Fe Fe Ni Fe Fe Ni Ni Fe Fe Ni Ni, ×4, 11.53, +19.9
Ni Fe Fe Ni Fe Ni Fe Ni Ni Ni Fe Fe Ni Ni Fe Fe Fe Fe, ×4, 11.52, +19.4
Ni Fe Fe Ni Fe Ni Fe Fe Ni Ni Ni Fe Ni Ni Fe Fe Fe Fe, ×4, 11.51, +19.8
Ni Fe Ni Ni Fe Fe Fe Fe Fe Ni Fe Ni Ni Fe Ni Fe Fe Ni, P-1, ×2, 11.51, +18.8
Ni Fe Fe Ni Fe Ni Fe Fe Fe Ni Fe Ni Ni Fe Ni Fe Ni Fe, ×4, 11.51, +19.3
Ni Ni Fe Ni Fe Ni Fe Fe Fe Ni Fe Fe Ni Ni Ni Fe Fe Fe, ×4, 11.52, +19.4
Ni Ni Fe Ni Fe Fe Fe Ni Ni Ni Fe Fe Ni Fe Fe Fe Fe Ni, ×4, 11.50, +20.0
Ni Fe Ni Ni Ni Ni Fe Fe Fe Ni Fe Fe Ni Ni Fe Fe Fe Fe, ×4, 11.52, +19.0
Ni Ni Fe Ni Fe Fe Fe Fe Ni Ni Ni Fe Ni Fe Fe Fe Fe Ni, ×2, 11.50, +19.8
Ni Fe Ni Ni Fe Ni Fe Fe Fe Ni Fe Fe Ni Fe Ni Fe Ni Fe, ×4, 11.51, +19.8
Ni Fe Ni Ni Fe Fe Fe Fe Fe Ni Fe Ni Ni Fe Ni Fe Ni Fe, ×4, 11.51, +20.1
Ni Fe Ni Ni Ni Fe Fe Fe Fe Ni Fe Ni Ni Ni Fe Fe Fe Fe, P-1, ×1, 11.52, +19.3
Ni Ni Fe Ni Fe Ni Fe Fe Ni Ni Fe Fe Ni Fe Fe Fe Ni Fe, ×4, 11.50, +20.4
Ni Fe Fe Ni Fe Ni Fe Fe Fe Ni Ni Ni Ni Fe Fe Fe Ni Fe, ×4, 11.51, +20.8
Ni Fe Ni Ni Fe Ni Fe Fe Ni Ni Fe Fe Ni Ni Fe Fe Fe Fe, P-1, ×2, 11.51, +18.8
Ni Fe Fe Ni Ni Fe Fe Fe Ni Ni Fe Ni Ni Fe Fe Fe Fe Ni, ×4, 11.52, +18.6
Ni Ni Fe Ni Fe Fe Fe Fe Fe Ni Fe Ni Ni Ni Ni Fe Fe Fe, ×4, 11.52, +20.1
Ni Fe Fe Ni Fe Fe Fe Fe Ni Ni Ni Fe Ni Ni Ni Fe Fe Fe, ×4, 11.51, +19.6
Ni Fe Fe Ni Fe Fe Fe Ni Ni Ni Fe Ni Ni Ni Fe Fe Fe Fe, ×4, 11.52, +20.1
Ni Fe Ni Ni Ni Fe Fe Fe Fe Ni Fe Fe Ni Ni Ni Fe Fe Fe, ×4, 11.53, +19.1
Ni Fe Fe Ni Fe Ni Fe Fe Ni Ni Ni Fe Ni Fe Fe Fe Fe Ni, ×4, 11.50, +18.8
Ni Fe Ni Ni Fe Fe Fe Fe Fe Ni Fe Ni Ni Ni Ni Fe Fe Fe, ×4, 11.51, +19.1
Ni Ni Fe Ni Ni Fe Fe Fe Fe Ni Fe Ni Ni Ni Fe Fe Fe Fe, ×4, 11.52, +20.5
Ni Fe Fe Ni Ni Fe Fe Fe Fe Ni Ni Ni Ni Fe Fe Fe Fe Ni, ×4, 11.51, +19.9
Ni Fe Fe Ni Ni Fe Fe Fe Ni Ni Ni Fe Ni Ni Fe Fe Fe Fe, ×4, 11.53, +20.0
Ni Fe Fe Ni Fe Ni Fe Ni Ni Ni Fe Fe Ni Fe Fe Fe Fe Ni, ×4, 11.50, +18.6
Ni Fe Fe Ni Fe Ni Fe Ni Fe Ni Fe Ni Ni Ni Fe Fe Fe Fe, ×4, 11.52, +20.2
Ni Ni Fe Ni Fe Fe Fe Fe Ni Ni Ni Fe Ni Ni Fe Fe Fe Fe, ×4, 11.51, +20.7
Ni Fe Fe Ni Fe Ni Fe Ni Fe Ni Fe Fe Ni Ni Ni Fe Fe Fe, ×4, 11.52, +19.2
Ni Ni Fe Ni Fe Fe Fe Fe Fe Ni Ni Ni Ni Fe Fe Fe Fe Ni, ×4, 11.51, +20.7
Ni Fe Fe Ni Ni Ni Fe Fe Ni Ni Fe Fe Ni Ni Fe Fe Fe Fe, P-1, ×2, 11.53, +18.9
Ni Fe Fe Ni Fe Ni Fe Fe Fe Ni Ni Fe Ni Ni Ni Fe Fe Fe, ×4, 11.52, +19.3
Ni Fe Fe Ni Fe Fe Fe Fe Ni Ni Ni Fe Ni Ni Fe Fe Fe Ni, ×4, 11.52, +19.4
Ni Fe Ni Ni Fe Ni Fe Fe Fe Ni Fe Ni Ni Fe Ni Fe Fe Fe, ×2, 11.51, +18.4
Ni Ni Fe Ni Fe Ni Fe Fe Ni Ni Ni Fe Ni Fe Fe Fe Fe Fe, ×4, 11.50, +20.1
Ni Fe Fe Ni Fe Ni Fe Fe Ni Ni Fe Fe Ni Ni Fe Fe Fe Ni, ×4, 11.52, +18.0
Ni Fe Ni Ni Fe Fe Fe Fe Fe Ni Fe Fe Ni Fe Ni Fe Ni Ni, ×4, 11.51, +20.2
Ni Fe Fe Ni Fe Ni Fe Fe Fe Ni Ni Fe Ni Fe Fe Fe Ni Ni, ×4, 11.50, +20.1
Ni Ni Ni Ni Fe Fe Fe Fe Ni Ni Fe Fe Ni Fe Ni Fe Fe Fe, ×4, 11.51, +19.4
Ni Fe Fe Ni Fe Fe Fe Fe Fe Ni Fe Ni Ni Fe Ni Fe Ni Ni, ×4, 11.50, +19.2
Ni Fe Fe Ni Fe Ni Fe Ni Fe Ni Fe Fe Ni Fe Fe Fe Ni Ni, ×4, 11.50, +19.9
Ni Ni Fe Ni Fe Fe Fe Fe Fe Ni Fe Fe Ni Ni Ni Fe Fe Ni, ×4, 11.51, +20.1
Ni Fe Fe Ni Fe Ni Fe Ni Ni Ni Fe Fe Ni Fe Ni Fe Fe Fe, ×4, 11.50, +18.6
Ni Fe Ni Ni Ni Fe Fe Ni Fe Ni Fe Fe Ni Fe Ni Fe Fe Fe, ×4, 11.52, +20.0
Ni Ni Fe Ni Ni Fe Fe Fe Ni Ni Fe Fe Ni Fe Ni Fe Fe Fe, ×4, 11.51, +19.7
Ni Fe Fe Ni Fe Fe Fe Ni Ni Ni Ni Fe Ni Fe Ni Fe Fe Fe, P-1, ×2, 11.50, +20.0
Ni Fe Ni Ni Fe Fe Fe Fe Ni Ni Fe Ni Ni Fe Ni Fe Fe Fe, P-1, ×2, 11.51, +18.5
Ni Fe Ni Ni Fe Ni Fe Fe Ni Ni Ni Fe Ni Fe Fe Fe Fe Fe, ×4, 11.51, +19.9
Ni Ni Ni Ni Fe Ni Fe Fe Fe Ni Fe Ni Ni Fe Fe Fe Fe Fe, ×4, 11.51, +19.9
Ni Fe Fe Ni Ni Fe Fe Fe Fe Ni Fe Ni Ni Fe Fe Fe Ni Ni, ×4, 11.51, +19.9
Ni Fe Ni Ni Ni Fe Fe Ni Fe Ni Fe Ni Ni Fe Fe Fe Fe Fe, ×4, 11.51, +20.5
Ni Fe Ni Ni Ni Ni Fe Fe Fe Ni Fe Fe Ni Fe Ni Fe Fe Fe, ×4, 11.52, +18.4
Ni Fe Fe Ni Ni Fe Fe Fe Ni Ni Fe Fe Ni Ni Fe Fe Ni Fe, ×4, 11.53, +20.0
Ni Ni Fe Ni Ni Ni Fe Fe Ni Ni Fe Fe Ni Fe Fe Fe Fe Fe, ×4, 11.51, +20.0
Ni Fe Fe Ni Ni Ni Fe Fe Fe Ni Ni Ni Ni Fe Fe Fe Fe Fe, ×4, 11.52, +20.3
Ni Fe Ni Ni Ni Fe Fe Fe Fe Ni Fe Ni Ni Fe Ni Fe Fe Fe, ×4, 11.51, +19.1
Ni Fe Fe Ni Fe Ni Fe Fe Fe Ni Fe Fe Ni Ni Ni Fe Fe Ni, ×4, 11.51, +18.3
Ni Ni Fe Ni Fe Ni Fe Fe Fe Ni Ni Fe Ni Fe Ni Fe Fe Fe, ×2, 11.50, +19.7
Ni Fe Fe Ni Ni Ni Fe Fe Fe Ni Fe Fe Ni Fe Fe Fe Ni Ni, ×4, 11.51, +19.5
Ni Fe Fe Ni Fe Fe Fe Fe Fe Ni Ni Ni Ni Ni Fe Fe Fe Ni, ×4, 11.51, +20.0
Ni Fe Fe Ni Fe Fe Fe Fe Ni Ni Fe Ni Ni Fe Fe Fe Ni Ni, ×4, 11.51, +19.2
Ni Fe Ni Ni Fe Ni Fe Fe Fe Ni Fe Fe Ni Ni Fe Fe Fe Ni, ×4, 11.51, +18.9
Ni Fe Fe Ni Ni Fe Fe Fe Ni Ni Fe Fe Ni Ni Fe Fe Fe Ni, ×2, 11.54, +18.1
Ni Ni Ni Ni Fe Ni Fe Fe Fe Ni Ni Fe Ni Fe Fe Fe Fe Fe, ×4, 11.50, +20.6
Ni Fe Fe Ni Fe Fe Fe Fe Ni Ni Ni Ni Ni Fe Ni Fe Fe Fe, ×4, 11.51, +19.2
Ni Fe Fe Ni Ni Fe Fe Fe Fe Ni Ni Fe Ni Fe Fe Fe Ni Ni, ×4, 11.51, +20.6
Ni Fe Fe Ni Fe Ni Fe Fe Fe Ni Fe Ni Ni Ni Fe Fe Fe Ni, ×4, 11.52, +18.6
Ni Fe Fe Ni Fe Fe Fe Ni Ni Ni Fe Ni Ni Fe Ni Fe Fe Fe, ×4, 11.51, +19.7
Ni Fe Ni Ni Fe Fe Fe Fe Fe Ni Fe Fe Ni Ni Ni Fe Ni Fe, ×4, 11.52, +20.8
Ni Fe Fe Ni Ni Fe Fe Ni Fe Ni Fe Fe Ni Fe Fe Fe Ni Ni, ×4, 11.51, +20.6
Ni Ni Ni Ni Fe Ni Fe Ni Fe Ni Fe Fe Ni Fe Fe Fe Fe Fe, ×4, 11.50, +20.4
Ni Fe Fe Ni Ni Ni Fe Fe Ni Ni Fe Ni Ni Fe Fe Fe Fe Fe, P-1, ×2, 11.52, +19.4
Ni Ni Fe Ni Ni Ni Fe Fe Fe Ni Ni Fe Ni Fe Fe Fe Fe Fe, ×4, 11.52, +20.8
Ni Ni Ni Ni Ni Fe Fe Fe Fe Ni Fe Fe Ni Fe Ni Fe Fe Fe, ×4, 11.52, +20.0
Ni Fe Ni Ni Ni Ni Fe Fe Ni Ni Fe Fe Ni Fe Fe Fe Fe Fe, P-1, ×2, 11.51, +18.9
Ni Fe Ni Ni Fe Fe Fe Ni Fe Ni Fe Fe Ni Fe Fe Fe Ni Ni, ×4, 11.51, +20.9
Ni Ni Fe Ni Ni Fe Fe Fe Fe Ni Fe Ni Ni Fe Ni Fe Fe Fe, ×4, 11.51, +20.4
Ni Fe Ni Ni Fe Ni Fe Fe Fe Ni Ni Fe Ni Fe Ni Fe Fe Fe, ×4, 11.51, +19.6
Ni Fe Fe Ni Ni Fe Fe Fe Ni Ni Ni Ni Ni Fe Fe Fe Fe Fe, ×4, 11.51, +20.3
Ni Fe Fe Ni Fe Fe Fe Fe Fe Ni Ni Fe Ni Fe Ni Fe Ni Ni, P-1, ×2, 11.51, +20.2
Ni Fe Fe Ni Ni Fe Fe Fe Fe Ni Fe Ni Ni Ni Fe Fe Ni Fe, ×4, 11.52, +20.2
Ni Fe Fe Ni Ni Fe Fe Ni Ni Ni Fe Ni Ni Fe Fe Fe Fe Fe, ×4, 11.52, +20.6

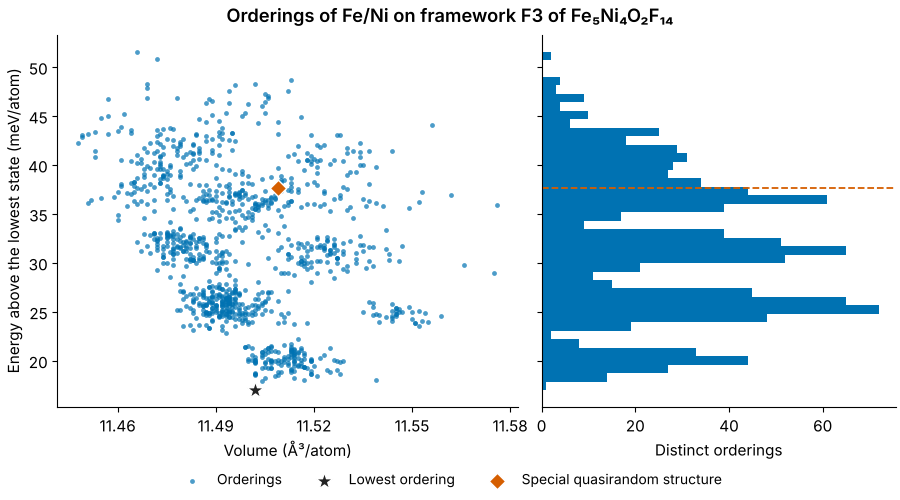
A sample of 1,032 orderings of Fe/Ni in the 50-atom cell of framework F3, weighted towards low energies, lies from +17.0 to +51.6 meV/atom once relaxed. The special quasirandom structure lies at +37.6.
